# Inelastic neutron scattering: KRbTa3AuO9, polymorph F1

The nominal charges in KRbTa3AuO9 are K +1, Rb +1, Ta +5, Au +1 and O -2.

The phonons here are calculated in the learned interatomic potential that was used for the structure search.

A neutron that creates a phonon loses that phonon's energy, so the scattering at each momentum transfer Q maps the spectrum. For one mode of angular frequency ω and eigenvector e, the strength is |Σ b·exp(−Q·U·Q/2)·(Q·e)/√m|²·(n + 1)·ħ/(2ω). Σ runs over the primitive cell's N atoms, b is the natural element's coherent scattering length in pymatgen's table, U the atom's mean square displacement, m its mass and n the mode's occupation. The dynamical matrix is taken at Q with the atoms' positions in its phases, so e already holds the phase factor through which the atoms interfere. S(Q, E) is the sum of the strengths in an energy bin, averaged over the directions of Q, and divided by N and by the bin's width. Modes under 0.1 THz are left out.

Polymorph F1 is an ensemble of orderings. This covers ordering F1-1 (P-1, 60 atoms) and ordering F1-8 (P1, 60 atoms), which stand for 68% and 28% of its weight at 300 K, each for itself and for any uncalculated orderings that are assigned to it.

## Ordering F1-1

The phonons are the learned potential's, from a supercell of 2400 atoms. In each of 40 shells of Q, 0.25 1/Å thick, 100 vectors were drawn at random. The table gives S(Q, E) in thousandths of fm² per meV and atom, averaged over ranges of Q in 1/Å. Empty rows are skipped. Below the optical modes the scattering comes from few of the vectors, and is the least sure. Warming fills the low modes, but its thermal factor also weakens every one-phonon line, so the warm spectrum can lie under the cold one at high energies.

| Energy (meV) | 20 K, Q 0 to 2 | 20 K, Q 2 to 4 | 20 K, Q 4 to 6 | 20 K, Q 6 to 8 | 20 K, Q 8 to 10 | 300 K, Q 2 to 10 |
| --- | --- | --- | --- | --- | --- | --- |
| 0.0 to 2.6 | 0.5 | 10.3 | 14.5 | 35.3 | 52.9 | 217.2 |
| 2.6 to 5.2 | 2.0 | 24.0 | 56.0 | 109.4 | 168.5 | 334.6 |
| 5.2 to 7.8 | 3.2 | 30.6 | 82.1 | 146.3 | 215.8 | 290.0 |
| 7.8 to 10.4 | 2.2 | 20.5 | 53.3 | 105.2 | 145.6 | 171.6 |
| 10.4 to 13.0 | 2.2 | 20.6 | 51.8 | 99.0 | 142.9 | 133.8 |
| 13.0 to 15.6 | 1.6 | 16.3 | 41.3 | 77.4 | 110.5 | 90.6 |
| 15.6 to 18.2 | 1.5 | 16.9 | 41.4 | 78.2 | 114.3 | 83.2 |
| 18.2 to 20.8 | 1.5 | 14.1 | 37.4 | 68.5 | 98.6 | 64.6 |
| 20.8 to 23.4 | 1.5 | 11.9 | 30.1 | 55.7 | 77.2 | 47.8 |
| 23.4 to 26.0 | 1.4 | 12.3 | 31.0 | 56.6 | 80.7 | 46.7 |
| 26.0 to 28.6 | 1.2 | 12.8 | 33.1 | 61.1 | 86.5 | 48.4 |
| 28.6 to 31.2 | 1.3 | 13.9 | 36.8 | 66.0 | 93.0 | 50.1 |
| 31.2 to 33.8 | 1.1 | 12.2 | 31.0 | 56.8 | 78.7 | 41.2 |
| 33.8 to 36.4 | 1.5 | 12.3 | 31.6 | 56.8 | 82.4 | 39.6 |
| 36.4 to 39.0 | 1.2 | 9.7 | 25.2 | 44.7 | 65.2 | 30.9 |
| 39.0 to 41.6 | 1.3 | 9.6 | 23.4 | 43.0 | 63.8 | 30.0 |
| 41.6 to 44.2 | 1.0 | 6.6 | 16.7 | 27.7 | 42.9 | 20.3 |
| 44.2 to 46.8 | 1.1 | 6.1 | 15.2 | 27.4 | 40.2 | 18.9 |
| 46.8 to 49.4 | 0.8 | 4.7 | 11.9 | 20.3 | 30.4 | 14.4 |
| 49.4 to 52.0 | 1.0 | 5.5 | 13.3 | 23.5 | 34.5 | 16.3 |
| 52.0 to 54.6 | 0.6 | 4.2 | 11.1 | 19.7 | 29.6 | 14.3 |
| 54.6 to 57.2 | 0.9 | 6.0 | 15.1 | 27.7 | 40.1 | 19.6 |
| 57.2 to 59.8 | 0.8 | 5.4 | 13.4 | 23.9 | 33.7 | 16.6 |
| 59.8 to 62.4 | 1.0 | 6.4 | 16.6 | 29.0 | 44.8 | 20.6 |
| 62.4 to 65.0 | 0.3 | 1.9 | 5.2 | 9.4 | 14.3 | 6.5 |
| 65.0 to 67.6 | 0.7 | 4.6 | 11.9 | 21.6 | 32.3 | 14.4 |
| 67.6 to 70.2 | 0.4 | 2.3 | 6.0 | 10.9 | 17.2 | 7.3 |
| 70.2 to 72.8 | 0.3 | 1.6 | 4.2 | 7.8 | 12.6 | 5.2 |
| 72.8 to 75.4 | 1.3 | 6.9 | 18.7 | 33.1 | 51.6 | 22.3 |
| 75.4 to 78.0 | 0.7 | 4.4 | 11.8 | 20.9 | 33.9 | 14.2 |
| 78.0 to 80.5 | 0.3 | 1.8 | 5.3 | 8.4 | 14.4 | 5.9 |
| 80.5 to 83.1 | 0.3 | 1.6 | 4.1 | 7.8 | 12.0 | 5.2 |
| 83.1 to 85.7 | 0.3 | 1.7 | 4.6 | 7.3 | 12.7 | 5.3 |
| 85.7 to 88.3 | 0.2 | 1.4 | 3.7 | 6.4 | 9.9 | 4.1 |
| 88.3 to 90.9 | 0.1 | 0.7 | 2.1 | 3.9 | 5.5 | 2.4 |
| 90.9 to 93.5 | 0.0 | 0.0 | 0.1 | 0.1 | 0.2 | 0.1 |
| 93.5 to 96.1 | 0.1 | 0.9 | 2.2 | 3.9 | 6.1 | 2.4 |
| 96.1 to 98.7 | 0.1 | 0.7 | 2.0 | 3.7 | 5.5 | 2.2 |
| 98.7 to 101.3 | 0.0 | 0.3 | 0.8 | 1.6 | 2.3 | 0.9 |
| 101.3 to 103.9 | 0.3 | 1.6 | 4.6 | 8.2 | 12.4 | 4.7 |
| 103.9 to 106.5 | 0.3 | 1.5 | 3.5 | 7.0 | 9.4 | 3.8 |
| 106.5 to 109.1 | 0.5 | 2.0 | 5.1 | 9.0 | 13.9 | 5.5 |
| 109.1 to 111.7 | 0.2 | 1.0 | 2.3 | 3.8 | 5.9 | 2.4 |
| 111.7 to 114.3 | 0.3 | 0.9 | 2.6 | 4.4 | 6.3 | 2.6 |
| 114.3 to 116.9 | 0.3 | 1.3 | 3.4 | 5.4 | 9.3 | 3.5 |
| 116.9 to 119.5 | 0.4 | 1.3 | 2.8 | 5.3 | 8.0 | 3.1 |
| 119.5 to 122.1 | 0.0 | 0.1 | 0.2 | 0.3 | 0.4 | 0.2 |

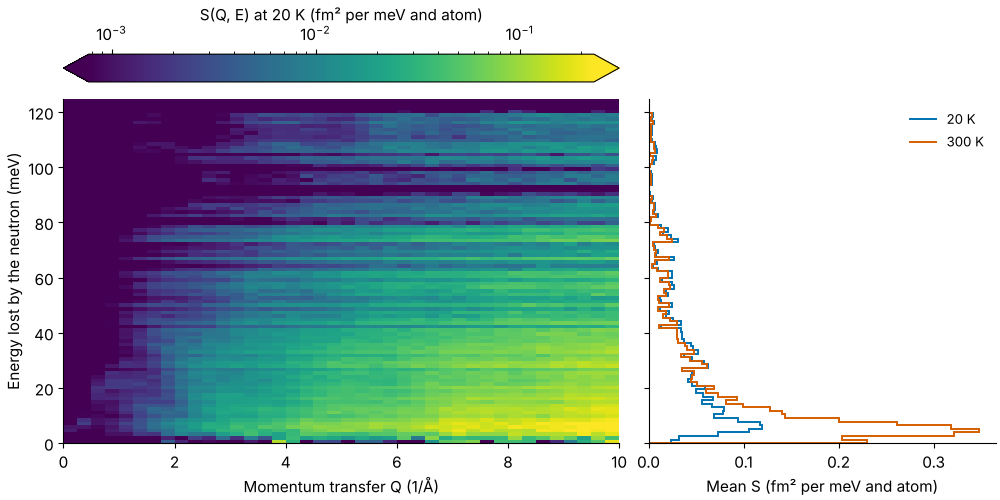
The coherent one-phonon scattering by a powder of ordering F1-1 at 20 K (left, on a logarithmic scale), and its mean over Q from 2 to 10 1/Å at two temperatures (right). The speckle comes from sampling 100 vectors in each shell of Q.

These are the peaks of the mean spectrum at 20 K. A peak is a bin, 1.30 meV wide, that stands over three combined standard errors above the dip between it and any higher one. The search starts after the first bin that lies wholly above 0.1 THz, and at most the ten highest are listed.

| Energy (meV) | THz | S (fm² per meV and atom) | Standard error of S over ten batches of directions |
| --- | --- | --- | --- |
| 5.8 | 1.41 | 0.1197 | ±0.0024 |
| 12.3 | 2.98 | 0.0791 | ±0.0008 |
| 16.2 | 3.93 | 0.0679 | ±0.0012 |
| 20.1 | 4.87 | 0.0596 | ±0.0008 |
| 25.3 | 6.13 | 0.0461 | ±0.0005 |
| 27.9 | 6.75 | 0.0621 | ±0.0011 |
| 33.1 | 8.01 | 0.0520 | ±0.0010 |
| 43.5 | 10.52 | 0.0340 | ±0.0004 |
| 66.9 | 16.18 | 0.0267 | ±0.0006 |
| 73.4 | 17.75 | 0.0313 | ±0.0004 |

## Ordering F1-8

The phonons are the learned potential's, from a supercell of 2400 atoms. In each of 40 shells of Q, 0.25 1/Å thick, 100 vectors were drawn at random. The table gives S(Q, E) in thousandths of fm² per meV and atom, averaged over ranges of Q in 1/Å. Empty rows are skipped. Below the optical modes the scattering comes from few of the vectors, and is the least sure. Warming fills the low modes, but its thermal factor also weakens every one-phonon line, so the warm spectrum can lie under the cold one at high energies.

| Energy (meV) | 20 K, Q 0 to 2 | 20 K, Q 2 to 4 | 20 K, Q 4 to 6 | 20 K, Q 6 to 8 | 20 K, Q 8 to 10 | 300 K, Q 2 to 10 |
| --- | --- | --- | --- | --- | --- | --- |
| 0.0 to 2.6 | 0.4 | 10.6 | 11.8 | 35.4 | 44.9 | 194.0 |
| 2.6 to 5.2 | 2.4 | 27.1 | 65.3 | 123.8 | 187.6 | 351.7 |
| 5.2 to 7.8 | 2.9 | 27.4 | 74.3 | 135.1 | 198.5 | 271.1 |
| 7.8 to 10.4 | 2.3 | 21.8 | 55.3 | 109.6 | 153.2 | 177.7 |
| 10.4 to 13.0 | 2.2 | 19.2 | 48.9 | 92.7 | 133.9 | 125.9 |
| 13.0 to 15.6 | 1.5 | 16.9 | 42.6 | 79.4 | 113.9 | 93.2 |
| 15.6 to 18.2 | 1.6 | 17.2 | 43.0 | 79.9 | 117.6 | 83.7 |
| 18.2 to 20.8 | 1.6 | 14.2 | 38.1 | 69.4 | 100.4 | 64.8 |
| 20.8 to 23.4 | 1.6 | 12.8 | 31.7 | 58.6 | 81.4 | 50.0 |
| 23.4 to 26.0 | 1.3 | 11.8 | 29.5 | 55.1 | 78.4 | 44.9 |
| 26.0 to 28.6 | 1.2 | 13.2 | 33.9 | 61.5 | 88.2 | 48.8 |
| 28.6 to 31.2 | 1.3 | 13.7 | 35.9 | 64.8 | 90.6 | 48.9 |
| 31.2 to 33.8 | 1.2 | 12.6 | 32.5 | 60.2 | 82.2 | 42.9 |
| 33.8 to 36.4 | 1.3 | 11.3 | 29.4 | 51.8 | 74.8 | 36.1 |
| 36.4 to 39.0 | 1.2 | 10.0 | 25.5 | 45.3 | 66.8 | 31.3 |
| 39.0 to 41.6 | 1.3 | 9.3 | 23.0 | 42.0 | 62.0 | 29.1 |
| 41.6 to 44.2 | 1.0 | 6.9 | 17.3 | 29.5 | 44.2 | 21.1 |
| 44.2 to 46.8 | 1.2 | 6.7 | 16.9 | 29.6 | 43.7 | 20.5 |
| 46.8 to 49.4 | 0.7 | 4.0 | 10.5 | 17.5 | 26.3 | 12.3 |
| 49.4 to 52.0 | 1.0 | 5.4 | 12.6 | 22.7 | 33.6 | 15.7 |
| 52.0 to 54.6 | 0.6 | 4.1 | 10.8 | 19.1 | 29.0 | 13.8 |
| 54.6 to 57.2 | 0.9 | 6.2 | 15.7 | 28.1 | 40.6 | 19.9 |
| 57.2 to 59.8 | 0.8 | 5.3 | 13.3 | 23.9 | 34.6 | 16.6 |
| 59.8 to 62.4 | 1.1 | 6.6 | 17.0 | 30.0 | 45.5 | 21.0 |
| 62.4 to 65.0 | 0.3 | 1.6 | 4.5 | 8.0 | 12.3 | 5.5 |
| 65.0 to 67.6 | 0.7 | 4.4 | 11.3 | 20.9 | 30.7 | 13.7 |
| 67.6 to 70.2 | 0.4 | 2.2 | 6.0 | 10.7 | 17.1 | 7.2 |
| 70.2 to 72.8 | 0.4 | 2.4 | 6.2 | 11.5 | 18.3 | 7.7 |
| 72.8 to 75.4 | 1.1 | 5.9 | 16.1 | 27.9 | 44.0 | 18.9 |
| 75.4 to 78.0 | 0.8 | 4.8 | 12.4 | 22.8 | 36.5 | 15.3 |
| 78.0 to 80.6 | 0.3 | 1.9 | 5.4 | 8.5 | 15.0 | 6.0 |
| 80.6 to 83.2 | 0.3 | 1.6 | 4.3 | 7.6 | 12.3 | 5.2 |
| 83.2 to 85.8 | 0.3 | 2.2 | 5.9 | 10.1 | 16.6 | 6.9 |
| 85.8 to 88.4 | 0.1 | 0.9 | 2.3 | 3.7 | 5.8 | 2.5 |
| 88.4 to 91.0 | 0.1 | 0.7 | 2.1 | 3.9 | 5.6 | 2.4 |
| 91.0 to 93.6 | 0.0 | 0.0 | 0.1 | 0.1 | 0.1 | 0.1 |
| 93.6 to 96.2 | 0.1 | 0.8 | 2.1 | 3.7 | 5.8 | 2.3 |
| 96.2 to 98.8 | 0.1 | 0.8 | 2.0 | 4.0 | 5.9 | 2.3 |
| 98.8 to 101.4 | 0.0 | 0.4 | 1.2 | 2.1 | 3.1 | 1.2 |
| 101.4 to 104.0 | 0.2 | 1.2 | 3.4 | 6.0 | 9.1 | 3.4 |
| 104.0 to 106.6 | 0.3 | 1.8 | 4.8 | 8.8 | 12.9 | 4.9 |
| 106.6 to 109.2 | 0.5 | 1.9 | 4.6 | 8.7 | 12.8 | 5.2 |
| 109.2 to 111.8 | 0.3 | 1.0 | 2.5 | 4.3 | 6.1 | 2.6 |
| 111.8 to 114.4 | 0.3 | 1.1 | 2.8 | 4.8 | 7.4 | 2.9 |
| 114.4 to 117.0 | 0.3 | 1.1 | 2.9 | 4.6 | 7.9 | 3.0 |
| 117.0 to 119.6 | 0.4 | 1.3 | 2.9 | 5.2 | 7.9 | 3.1 |
| 119.6 to 122.2 | 0.0 | 0.1 | 0.2 | 0.3 | 0.5 | 0.2 |

These are the peaks of the mean spectrum at 20 K. A peak is a bin, 1.30 meV wide, that stands over three combined standard errors above the dip between it and any higher one. The search starts after the first bin that lies wholly above 0.1 THz, and at most the ten highest are listed.

| Energy (meV) | THz | S (fm² per meV and atom) | Standard error of S over ten batches of directions |
| --- | --- | --- | --- |
| 4.6 | 1.10 | 0.1234 | ±0.0030 |
| 16.3 | 3.93 | 0.0658 | ±0.0010 |
| 22.8 | 5.50 | 0.0499 | ±0.0007 |
| 28.0 | 6.76 | 0.0642 | ±0.0010 |
| 33.2 | 8.02 | 0.0556 | ±0.0006 |
| 37.1 | 8.96 | 0.0466 | ±0.0006 |
| 39.7 | 9.59 | 0.0378 | ±0.0004 |
| 43.6 | 10.53 | 0.0343 | ±0.0003 |
| 67.0 | 16.19 | 0.0261 | ±0.0007 |
| 73.5 | 17.76 | 0.0287 | ±0.0004 |

## Limits

As a test, six supercells were drawn from the harmonic phonons' own distribution of displacements, with zero-point motion. This is the rms force that the harmonic constants miss in them, as a share of the whole, at the first of 100, 300 and 600 K where it passes 40%. The test's supercell is smaller than the phonons', and has harmonic constants of its own. A large share need not shift an element's mean frequency much.

| T (K) | All atoms of ordering F1-1 | O | K | Rb | Ta | Au |
| --- | --- | --- | --- | --- | --- | --- |
| 600 | 31% | 29% | 45% | 45% | 32% | 28% |

| T (K) | All atoms of ordering F1-8 | O | K | Rb | Ta | Au |
| --- | --- | --- | --- | --- | --- | --- |
| 600 | 32% | 30% | 48% | 46% | 33% | 25% |

The bars cover the sampling alone. Incoherent scattering, absorption, scattering by several phonons and the modes' widths are left out, as is which Q and E an instrument can reach. With the force constants interpolated between the supercell's own wave vectors, ordering F1-1 has imaginary modes down to 0.25i THz, which are left out of any sum that meets them. At q = (0, −1/6, 0) in the conventional cell's reciprocal axes, interpolation gives 0.25i THz, and a supercell that holds that wave vector gives 0.38 THz. So that mode is an artefact of the interpolation. With the force constants interpolated between the supercell's own wave vectors, ordering F1-8 has imaginary modes down to 0.26i THz, which are left out of any sum that meets them. At q = (0, 1/6, 0) in the conventional cell's reciprocal axes, interpolation gives 0.26i THz, and a supercell that holds that wave vector gives 0.38 THz. So that mode is an artefact of the interpolation. For K in ordering F1-1 45% of the rms force isn't harmonic at 600 K, so that element's motion is rough from there. For K in ordering F1-8 48% of the rms force isn't harmonic at 600 K, so that element's motion is rough from there. No separate long-range electric term is added to the phonons, so the splitting of longitudinal from transverse optical modes is missing at Γ and rough near it.
